# Growing a film: the amorphous limit and substrates: TiMn2Se4O2, polymorph S24

The nominal charges in TiMn2Se4O2 are Ti +4, Mn +4, Se -2 and O -2.

Five copies of S1, of 108 atoms each, were melted in the learned potential at 2000 K, which is superheated and no melting point, and held there for 8 ps. Each liquid was relaxed as it stood, and also cooled from 1500 to 400 K at 34.4 K/ps and then relaxed.

To melt it, the crystal was expanded and heated in steps. The slowest element's mean square displacement in each step, as the median of the five, and then in each held liquid over its second half:
```
1200 K  1.04 Å²
1600 K  1.69 Å²
2000 K  4.58 Å²
in the liquids: 9.2 4.3 9.2 5.6 4.9 Å²
```

Energies in meV/atom at 0 K. Strongest Bragg peak (S1 has 0.86; above 0.5 not counted as a glass). Share of the nominal anions bonded to another one.
```
melt  quench   E - E(S1)  V/V(S1)  Bragg peak  paired anions
   1  at once     +127.1     1.17        0.15           0.50
   2  at once     +120.4     1.11        0.20           0.50
   3  at once     +150.5     1.13        0.19           0.51
   4  at once     +112.0     1.14        0.18           0.50
   5  at once     +131.2     1.14        0.18           0.47
   1  cooled       +85.8     1.09        0.18           0.50
   2  cooled       +90.1     1.12        0.17           0.56
   3  cooled       +78.2     1.08        0.23           0.47
   4  cooled       +85.4     1.07        0.16           0.49
   5  cooled       +73.5     1.09        0.21           0.54
at once: 5 glasses, lowest +112.0, mean +128.2, standard deviation 14.4
cooled: 5 glasses, lowest +73.5, mean +82.6, standard deviation 6.6
```

The samples are small and were cooled in picoseconds, so a real amorphous film would lie lower, and the limit is an upper bound. The standard deviation is between melts, and leaves out the error of the potential. Only lattices were compared, with nothing calculated of the interface or of reactions at it. Matches in large cells often arise by chance.

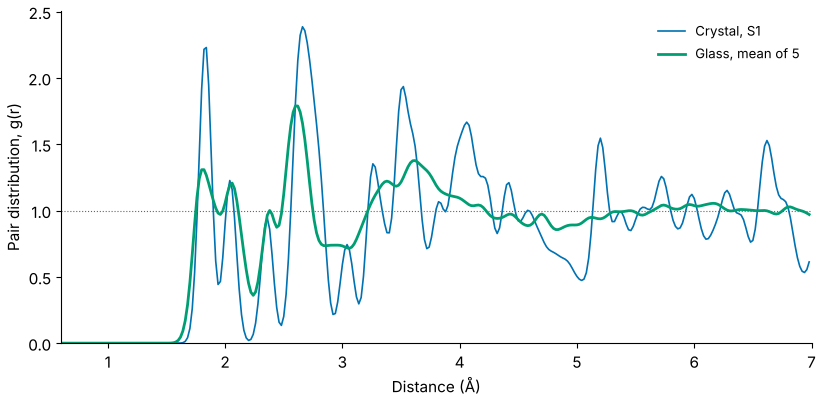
The pair distribution of all atoms in S1 and in the cooled glasses, broadened by 0.05 Å.

Each close polymorph's matches follow. Planes are indexed in the conventional cell on the first line, and a positive strain stretches the film.

```
S24: P1, a b c 3.699 7.111 13.987, angles 96.7 95.2 90.0, from DFT
substrate  face        film plane  cells, film:substrate  area (Å²)  film's strains (%)
MgO        (1 1 0)     (0 1 0)                       2:8       99.2  -1.76 -2.05
BaF2       (1 1 0)     (0 1 0)                       2:4      107.5  +2.31 +2.00
Pt         (1 1 1)     (0 1 0)                      2:15      100.2  -0.31 -2.41
InP        (1 1 0)     (0 1 0)                       2:4       98.0  -2.32 -2.62
Cu         (1 1 1)     (0 1 -1)                     2:21      115.3  +2.65 +2.08
substrates that match: 5 of 29
```

```
S18: P-1, a b c 6.904 9.848 10.693, angles 76.3 86.0 74.8, from DFT
substrate  face        film plane  cells, film:substrate  area (Å²)  film's strains (%)
SrTiO3     (1 1 0)     (0 1 1)                       1:4       85.9  +2.00 -2.98
Au         (1 1 1)     (1 0 0)                      1:14      102.1  +2.08 -2.28
GaAs       (1 1 1)     (1 1 0)                       1:8      110.6  +2.47 -1.81
Ge         (1 1 1)     (1 1 0)                       1:8      110.7  +2.55 -1.73
substrates that match: 4 of 29
```

```
S10: P1, a b c 6.898 9.690 10.679, angles 80.4 88.2 76.0, from DFT
substrate  face        film plane  cells, film:substrate  area (Å²)  film's strains (%)
KTaO3      (1 1 0)     (0 1 1)                       1:4       89.7  +1.07 -1.15
GaAs       (1 1 0)     (0 1 1)                       1:4       90.3  +1.40 -0.83
Ge         (1 1 0)     (0 1 1)                       1:4       90.4  +1.49 -0.74
substrates that match: 3 of 29
```

```
S11: P1, a b c 5.302 6.941 9.807, angles 76.9 82.2 89.7, from DFT
substrate  face        film plane  cells, film:substrate  area (Å²)  film's strains (%)
MgO        (0 0 1)     (0 1 0)                      2:12      105.2  +1.68 +0.38
Si         (0 0 1)     (0 1 0)                       2:7      103.4  +2.50 -2.12
CaF2       (0 0 1)     (0 1 0)                       2:7      102.5  +2.08 -2.51
GaP        (0 0 1)     (0 1 0)                       2:7      103.5  +2.58 -2.04
SiC        (0 0 0 1)   (0 1 0)                      2:13      106.4  +2.82 +0.42
Ge         (1 1 1)     (0 1 1)                       2:8      110.7  +0.50 -1.75
substrates that match: 7 of 29, the first 6 shown
```

```
S15: P1, a b c 3.746 7.385 12.340, angles 77.8 89.5 89.9, from DFT
substrate  face        film plane  cells, film:substrate  area (Å²)  film's strains (%)
CaF2       (0 0 1)     (0 1 -1)                      1:4       58.6  +2.21 -2.28
LaAlO3     (0 1 -1 2)  (0 0 1)                       2:2       57.2  +2.39 +0.94
Si         (0 0 1)     (0 1 -1)                      1:4       59.1  +2.62 -1.89
GaP        (0 0 1)     (0 1 -1)                      1:4       59.2  +2.71 -1.80
BaF2       (1 1 1)     (0 1 1)                       2:6       98.8  +1.19 +0.44
Cu         (1 1 1)     (0 1 1)                      2:18       98.8  +1.22 +0.46
substrates that match: 9 of 29, the first 6 shown
```

```
S12: P2_1/c, a b c 8.883 14.274 5.405, angles 90.0 92.4 90.0, from DFT
substrate  face        film plane  cells, film:substrate  area (Å²)  film's strains (%)
Pt         (1 1 1)     (1 0 0)                      1:12       80.2  +2.79 +1.12
Al2O3      (0 1 -1 2)  (0 1 0)                       2:4       97.2  +1.96 -0.62
SrTiO3     (0 0 1)     (1 1 0)                       1:6       91.1  +2.29 -1.95
substrates that match: 3 of 29
```

```
F1: P2_1, a b c 7.146 5.194 9.410, angles 90.0 101.4 90.0, from DFT, at this ordering's positions with shared sites taken as one
substrate  face        film plane  cells, film:substrate  area (Å²)  film's strains (%)
MgO        (1 1 0)     (0 0 1)                       1:3       37.2  +1.48 -1.29
Al2O3      (0 1 -1 2)  (1 0 0)                       1:2       48.6  +0.95 -1.49
SiC        (0 0 0 1)   (1 0 0)                       1:6       49.1  +2.50 -1.99
LaAlO3     (0 1 -1 2)  (1 0 -1)                      1:2       57.2  +2.85 +0.64
InP        (1 1 0)     (0 0 1)                       2:3       73.5  +0.89 -1.86
TiO2       (1 1 0)     (0 1 1)                       1:4       76.5  +2.60 -1.43
substrates that match: 10 of 29, the first 6 shown
```

```
S2: P2_1, a b c 6.970 5.171 9.162, angles 90.0 101.1 90.0, from DFT, at this ordering's positions with shared sites taken as one
substrate  face        film plane  cells, film:substrate  area (Å²)  film's strains (%)
SiC        (0 0 0 1)   (1 0 0)                       1:6       49.1  +2.96 +0.65
Al2O3      (0 1 -1 2)  (0 0 1)                       2:3       72.9  +2.22 -1.04
KBr        (0 0 1)     (1 0 -1)                      2:5      106.8  -0.06 -0.52
CdTe       (0 0 1)     (1 0 -1)                      2:5      106.4  -0.27 -0.72
MgO        (1 1 1)     (1 0 -1)                     2:14      106.3  -0.27 -0.84
MgF2       (0 0 1)     (1 0 -1)                      2:5      105.6  -0.65 -1.10
substrates that match: 11 of 29, the first 6 shown
```

```
S3: P2_1, a b c 7.082 5.188 27.501, angles 90.0 93.2 90.0, from DFT
substrate  face        film plane  cells, film:substrate  area (Å²)  film's strains (%)
MgO        (1 1 0)     (0 0 1)                       1:3       37.2  +2.39 -1.17
Al2O3      (0 1 -1 2)  (0 0 1)                       2:3       72.9  +0.60 -1.37
InP        (1 1 0)     (0 0 1)                       2:3       73.5  +1.80 -1.74
substrates that match: 3 of 29
```

```
F2: P2_1, a b c 7.025 5.183 27.281, angles 90.0 93.4 90.0, from DFT, at this ordering's positions with shared sites taken as one
substrate  face        film plane  cells, film:substrate  area (Å²)  film's strains (%)
Al2O3      (0 1 -1 2)  (0 0 1)                       2:3       72.9  +1.41 -1.28
InP        (1 1 0)     (0 0 1)                       2:3       73.5  +2.62 -1.65
substrates that match: 2 of 29
```

```
S9: P-1, a b c 5.288 10.336 13.191, angles 107.2 93.8 94.5, from DFT
substrate  face        film plane  cells, film:substrate  area (Å²)  film's strains (%)
AlN        (0 0 0 1)   (0 1 1)                      1:12      100.0  +1.60 -2.15
CaF2       (1 1 0)     (0 1 1)                       1:5      103.6  +2.38 +0.62
Au         (1 1 1)     (0 0 1)                      2:15      109.3  +2.53 -2.12
LaAlO3     (0 0 0 1)   (0 1 1)                       1:4       99.2  +1.21 -2.53
Si         (1 1 0)     (0 1 1)                       1:5      104.4  +2.79 +1.02
GaP        (1 1 0)     (0 1 1)                       1:5      104.6  +2.88 +1.11
substrates that match: 6 of 29
```

```
S27: P2_1, a b c 5.290 5.261 12.677, angles 90.0 97.8 90.0, from DFT
substrate  face        film plane  cells, film:substrate  area (Å²)  film's strains (%)
LaAlO3     (0 1 -1 2)  (0 0 1)                       1:1       28.6  +1.54 +1.15
CaF2       (0 0 1)     (0 0 1)                       1:2       29.3  +2.88 +2.31
AlN        (0 0 0 1)   (1 0 0)                       1:8       66.6  +2.10 -2.14
Al2O3      (0 1 -1 2)  (1 0 1)                       1:3       72.9  -0.92 -2.74
MgO        (1 1 0)     (1 0 1)                       1:6       74.4  +0.85 -2.54
substrates that match: 5 of 29
```

Those substrates' conventional cells, in Å, as relaxed in r²SCAN+rVV10:
```
MgO      Fm-3m     4.187 4.187 4.187
BaF2     Fm-3m     6.166 6.166 6.166
Pt       Fm-3m     3.929 3.929 3.929
InP      F-43m     5.887 5.887 5.887
Cu       Fm-3m     3.561 3.561 3.561
SrTiO3   Pm-3m     3.897 3.897 3.897
Au       Fm-3m     4.103 4.103 4.103
GaAs     F-43m     5.649 5.649 5.649
Ge       Fd-3m     5.654 5.654 5.654
KTaO3    Pm-3m     3.982 3.982 3.982
Si       Fd-3m     5.434 5.434 5.434
CaF2     Fm-3m     5.413 5.413 5.413
GaP      F-43m     5.439 5.439 5.439
SiC      P6_3mc    3.074 3.074 10.063
LaAlO3   R-3c      5.351 5.351 13.075
Al2O3    R-3c      4.750 4.750 12.962
TiO2     P4_2/mnm  4.583 4.583 2.951
KBr      Fm-3m     6.537 6.537 6.537
CdTe     F-43m     6.523 6.523 6.523
MgF2     P4_2/mnm  4.595 4.595 3.030
AlN      P6_3mc    3.101 3.101 4.969
```
